# The vibrations of BeCr2Pt2F12

The nominal charges in BeCr2Pt2F12 are Be +2, Cr +3, Pt +2 and F -1. These are the harmonic vibrations of its low states, in a learned interatomic potential.

## S1, at 0.0 meV/atom

Harmonic phonons, in a supercell of 102 atoms: the mean frequency is 10.40 THz and the highest 25.97 THz.
At the few wave vectors tested for instability, no mode lies below 0.3i THz.
On the mesh, 0.2% of the modes came out below 0.3i THz. Imaginary modes count as real in what follows.
The zero-point energy is 64.5 meV/atom. The vibrational free energy is 32.9 meV/atom at 300 K and -187.6 at 900 K, with entropies of 2.57 and 5.52 k per atom.

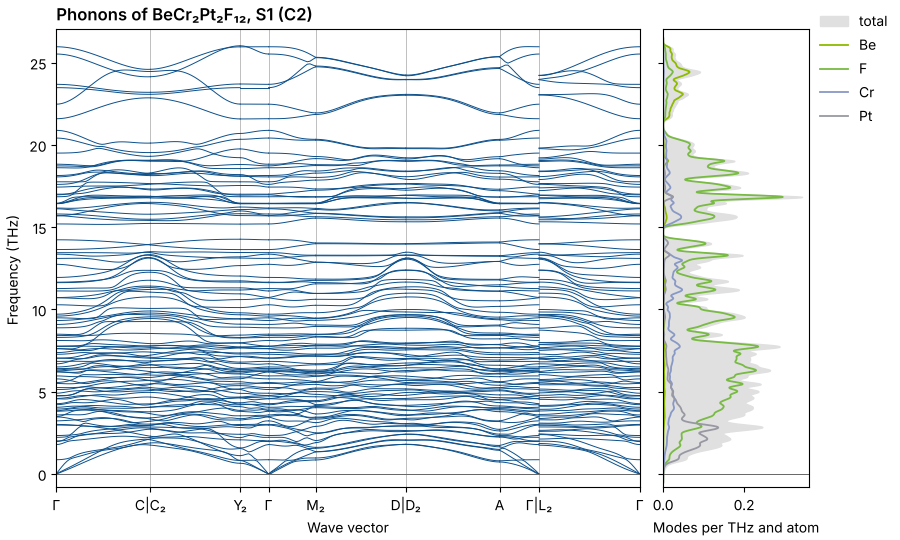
The phonon dispersion of S1, the lowest state, and its density of states by element, from finite displacements in a supercell of 544 atoms in the learned potential, with no splitting of longitudinal and transverse optical modes at Γ. No branch is imaginary. The top tenth of the frequency range, which ends near 26.0 THz, is 74% Be and 24% F by kinetic energy, and the lowest 15% of the modes are 53% Pt and 39% F.

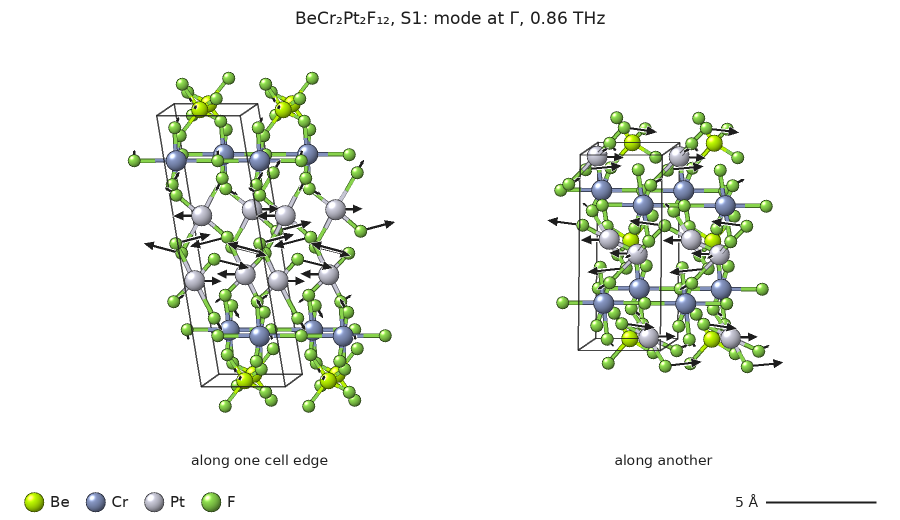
The lowest optical mode at Γ, in S1: 0.86 THz (29 cm⁻¹). By kinetic energy it is 72% Pt and 26% F. The arrows give the atoms' displacements, much enlarged and seen along two edges of the cell. Those under 15% of the largest are left out.

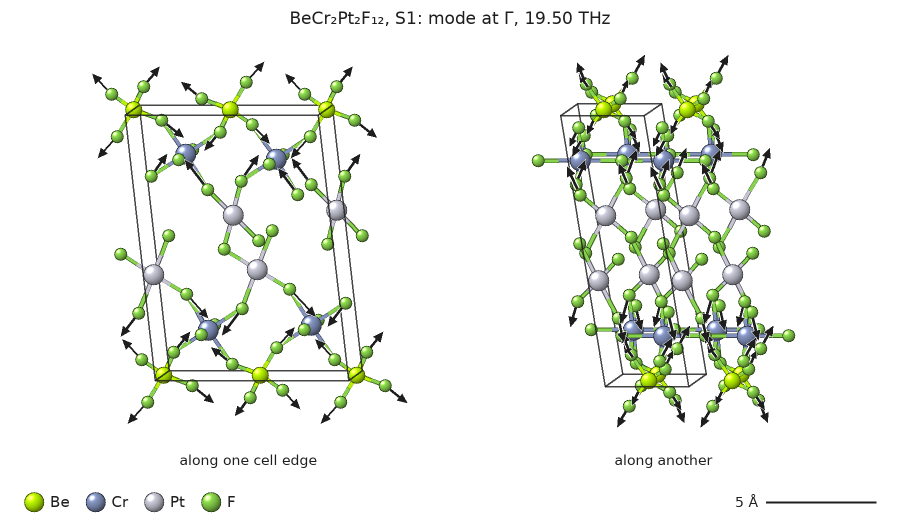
The mode at Γ in which F carries most of the motion, in S1: 19.50 THz (651 cm⁻¹). By kinetic energy it is 97% F. The arrows give the atoms' displacements, much enlarged and seen along two edges of the cell. Those under 15% of the largest are left out.

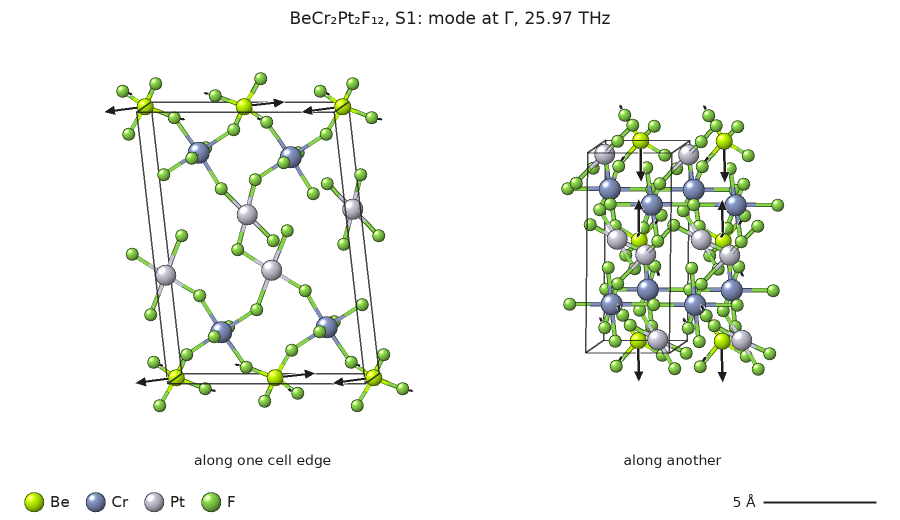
The highest mode at Γ, in S1: 25.97 THz (866 cm⁻¹). By kinetic energy it is 78% Be and 21% F. The arrows give the atoms' displacements, much enlarged and seen along two edges of the cell. Those under 15% of the largest are left out.

## S2, at +0.2 meV/atom

Harmonic phonons, in a supercell of 153 atoms: the mean frequency is 10.41 THz and the highest 26.16 THz.
At the few wave vectors tested for instability, no mode lies below 0.3i THz.
The zero-point energy is 64.6 meV/atom. The vibrational free energy is 33.3 meV/atom at 300 K and -186.3 at 900 K, with entropies of 2.56 and 5.51 k per atom.

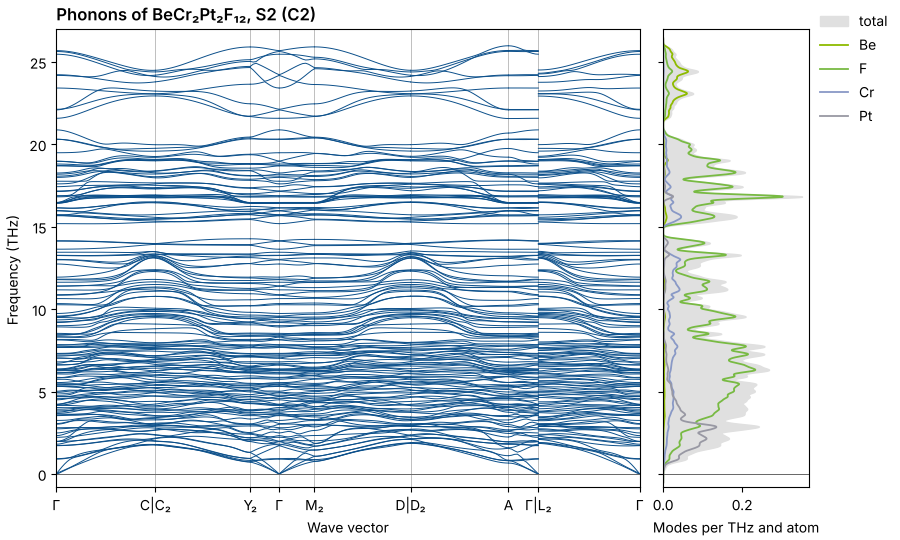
The phonon dispersion of S2, at +0.2 meV/atom, and its density of states by element, from finite displacements in a supercell of 816 atoms in the learned potential, with no splitting of longitudinal and transverse optical modes at Γ. No branch is imaginary. The top tenth of the frequency range, which ends near 25.9 THz, is 74% Be and 24% F by kinetic energy, and the lowest 15% of the modes are 52% Pt and 40% F.

## S3, at +0.4 meV/atom

Harmonic phonons, in a supercell of 153 atoms: the mean frequency is 10.41 THz and the highest 26.18 THz.
This small supercell only interpolates most wave vectors, so imaginary modes in it are weak evidence of instability. They came out at q = (0, 0.5, 0), 0.49i THz (its cell is too large to follow).
The zero-point energy is 64.6 meV/atom. The vibrational free energy is 33.2 meV/atom at 300 K and -186.6 at 900 K, with entropies of 2.56 and 5.51 k per atom.

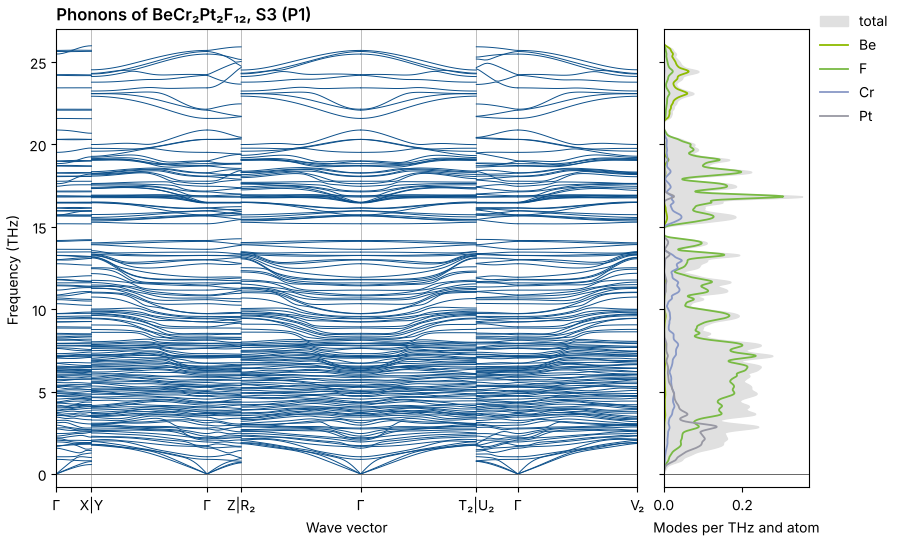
The phonon dispersion of S3, at +0.4 meV/atom, and its density of states by element, from finite displacements in a supercell of 816 atoms in the learned potential, with no splitting of longitudinal and transverse optical modes at Γ. No branch is imaginary. The search's smaller supercell had given 0.49i THz at q = (0, 0.5, 0), which this one doesn't bear out. The top tenth of the frequency range, which ends near 25.9 THz, is 74% Be and 24% F by kinetic energy, and the lowest 15% of the modes are 52% Pt and 40% F.
